# Infrared spectrum and reflectivity: K3AgSe2O6, polymorph F2

The nominal charges in K3AgSe2O6 are K +1, Ag +1, Se +4 and O -2.

The state of this polymorph that was run is F2-1.

## The lines

A vibration absorbs infrared light if it moves charge. Its dipole p is the sum over the atoms of the Born charge times the mass-weighted eigenvector over the root of the mass. The modes are from r²SCAN+rVV10 and the Born charges from r²SCAN, both in our DFT code. A line's strength, averaged over directions, is 974.88 |p|² in km/mol of cells, with p in e/√amu. For the strongest, at 671 cm⁻¹ (A), that is 974.88 × 2.08139 = 2029.1 km/mol, or 676.4 for each of the cell's 3 formula units.

The log of the vibrations tells of the occupations.

| cm⁻¹ | µm | Symmetry | Strength (km/mol per formula unit) | Share of all (%) | Share along x, y, z (%) | Kinetic energy and motion |
| --- | --- | --- | --- | --- | --- | --- |
| 20.3 | 493.8 | A | 5.24 | 0.1 | 63 37 0 | Ag 71%, O 16% |
| 33.8 | 296.0 | A | 3.80 | 0.1 | 1 65 34 | Ag 45%, Se 20%, K 20% |
| 35.9 | 278.4 | A | 0.0002 | 0.0 | 6 36 58 | Ag 58%, K 16% |
| 44.0 | 227.2 | A | 0.0054 | 0.0 | 13 18 69 | Ag 43%, Se 22%, O 18% |
| 44.3 | 225.6 | A | 2.52 | 0.1 | 15 19 66 | Ag 47%, Se 22%, K 16% |
| 47.5 | 210.5 | A | 4.81 | 0.1 | 1 91 7 | Ag 61%, K 20% |
| 50.7 | 197.3 | A | 0.0001 | 0.0 | 12 85 3 | O 34%, Se 29%, K 21% |
| 52.2 | 191.5 | A | 0.0002 | 0.0 | 39 5 56 | K 28%, Ag 28%, O 23% |
| 60.0 | 166.7 | A | 6.41 | 0.2 | 25 73 2 | Ag 41%, O 25%, Se 21% |
| 65.4 | 153.0 | A | 3.58 | 0.1 | 82 15 3 | K 28%, O 27%, Se 23% |
| 66.3 | 150.8 | A | 0 | 0.0 | 23 73 4 | Ag 35%, O 31%, Se 19% |
| 68.5 | 146.0 | A | 5.00 | 0.1 | 70 30 0 | Ag 40%, O 27%, K 18% |
| 69.3 | 144.4 | A | 0.0002 | 0.0 | 69 31 1 | O 40%, Se 23%, Ag 22% |
| 74.7 | 133.9 | A | 0.884 | 0.0 | 26 70 3 | Se 36%, O 31%, K 19%; shifts SeO₃ groups |
| 74.8 | 133.7 | A | 20.0 | 0.5 | 26 70 4 | O 48%, Se 27%, K 17% |
| 79.9 | 125.1 | A | 8.01 | 0.2 | 6 90 4 | O 38%, K 32%, Se 20% |
| 84.0 | 119.1 | A | 13.1 | 0.3 | 34 64 2 | O 41%, Se 27%, K 20% |
| 84.5 | 118.4 | A | 0.0506 | 0.0 | 34 65 1 | Se 40%, O 29%, K 26% |
| 88.3 | 113.3 | A | 5.04 | 0.1 | 1 93 5 | Se 41%, O 24%, Ag 18% |
| 89.6 | 111.7 | A | 0.0013 | 0.0 | 1 92 8 | Se 37%, O 32%, K 18% |
| 91.6 | 109.2 | A | 0.0022 | 0.0 | 39 58 3 | Se 41%, O 28%, K 26% |
| 94.8 | 105.5 | A | 0.0018 | 0.0 | 67 28 5 | Se 38%, K 33%, O 28% |
| 95.6 | 104.6 | A | 6.03 | 0.1 | 77 23 0 | O 32%, Se 31%, K 27% |
| 98.1 | 101.9 | A | 0.0010 | 0.0 | 1 88 11 | K 57%, O 28%, Se 16% |
| 99.6 | 100.4 | A | 5.91 | 0.1 | 30 62 7 | K 47%, O 34% |
| 101.7 | 98.4 | A | 19.7 | 0.5 | 72 27 1 | K 43%, O 36% |
| 103.8 | 96.4 | A | 0.0059 | 0.0 | 11 29 60 | K 54%, O 21% |
| 105.2 | 95.0 | A | 12.6 | 0.3 | 17 1 82 | K 36%, Se 33%, O 24% |
| 108.2 | 92.4 | A | 0.0012 | 0.0 | 57 1 43 | O 45%, K 35%, Se 19% |
| 111.4 | 89.7 | A | 1.64 | 0.0 | 4 83 13 | K 55%, O 21%, Ag 16% |
| 114.3 | 87.5 | A | 2.30 | 0.1 | 84 13 3 | K 64%, O 28% |
| 115.0 | 87.0 | A | 0.0012 | 0.0 | 91 9 0 | O 39%, Se 37%, K 22% |
| 115.6 | 86.5 | A | 0.0004 | 0.0 | 4 65 31 | K 48%, O 31%, Se 21% |
| 118.6 | 84.3 | A | 0.0016 | 0.0 | 50 41 9 | O 58%, K 32%; turns SeO₃ groups |
| 121.2 | 82.5 | A | 5.82 | 0.1 | 58 20 22 | K 48%, O 39% |
| 122.4 | 81.7 | A | 0.141 | 0.0 | 57 1 42 | K 52%, O 26%, Se 22% |
| 122.5 | 81.7 | A | 20.3 | 0.5 | 51 1 48 | K 64%, Se 19%, O 16% |
| 125.9 | 79.4 | A | 48.1 | 1.2 | 76 5 19 | K 61%, O 16%, Se 15% |
| 131.8 | 75.9 | A | 0.0202 | 0.0 | 93 5 2 | K 54%, O 25%, Se 19% |
| 132.3 | 75.6 | A | 20.1 | 0.5 | 93 5 3 | K 48%, O 28%, Se 22% |
| 136.2 | 73.4 | A | 0.0030 | 0.0 | 36 41 24 | K 45%, O 31%, Se 19% |
| 137.6 | 72.7 | A | 0.0019 | 0.0 | 0 85 15 | K 37%, Se 33%, O 29% |
| 138.6 | 72.1 | A | 8.70 | 0.2 | 12 33 55 | K 63%, Se 20% |
| 143.1 | 69.9 | A | 1.01 | 0.0 | 0 77 23 | K 66%, O 16% |
| 143.3 | 69.8 | A | 48.3 | 1.2 | 0 78 22 | K 65%, O 20% |
| 144.2 | 69.3 | A | 0.0018 | 0.0 | 14 84 1 | K 51%, O 39% |
| 147.3 | 67.9 | A | 3.24 | 0.1 | 23 71 6 | K 48%, O 33% |
| 150.2 | 66.6 | A | 50.8 | 1.3 | 12 39 49 | K 54%, O 34% |
| 152.2 | 65.7 | A | 22.9 | 0.6 | 17 83 0 | K 57%, O 27% |
| 153.2 | 65.3 | A | 0.0002 | 0.0 | 27 72 0 | O 44%, K 34%, Se 21% |
| 155.8 | 64.2 | A | 0.441 | 0.0 | 16 21 63 | K 59%, O 30% |
| 155.8 | 64.2 | A | 0.465 | 0.0 | 10 23 66 | K 61%, O 28% |
| 160.5 | 62.3 | A | 96.9 | 2.4 | 66 10 24 | K 61%, O 28% |
| 162.9 | 61.4 | A | 0.0041 | 0.0 | 48 27 25 | K 75%, O 17% |
| 171.3 | 58.4 | A | 0.0012 | 0.0 | 45 14 41 | K 54%, O 34% |
| 171.6 | 58.3 | A | 5.09 | 0.1 | 95 5 0 | K 73%, O 23% |
| 179.0 | 55.9 | A | 50.3 | 1.2 | 37 14 48 | K 45%, O 44% |
| 179.2 | 55.8 | A | 3.40 | 0.1 | 38 14 48 | O 50%, K 43% |
| 188.8 | 53.0 | A | 0.0061 | 0.0 | 52 46 2 | O 58%, K 38%; turns SeO₃ groups |
| 192.0 | 52.1 | A | 53.5 | 1.3 | 46 45 9 | K 58%, O 32% |
| 203.4 | 49.2 | A | 0.0006 | 0.0 | 2 10 88 | K 56%, O 31% |
| 203.8 | 49.1 | A | 21.7 | 0.5 | 21 24 55 | K 59%, O 24% |
| 212.1 | 47.1 | A | 90.0 | 2.2 | 0 4 96 | O 62%, K 32% |
| 213.4 | 46.9 | A | 0.0741 | 0.0 | 0 2 98 | O 61%, K 28% |
| 225.6 | 44.3 | A | 9.19 | 0.2 | 77 0 23 | O 63%, K 27%; turns SeO₃ groups |
| 226.8 | 44.1 | A | 0.0050 | 0.0 | 0 0 99 | O 59%, K 20% |
| 230.0 | 43.5 | A | 16.0 | 0.4 | 10 0 90 | O 65%, Ag 16% |
| 245.7 | 40.7 | A | 0.0001 | 0.0 | 15 61 24 | O 74%; turns SeO₃ groups, stretching Ag–O |
| 275.3 | 36.3 | A | 53.7 | 1.3 | 82 1 16 | O 66%, Ag 18% |
| 328.3 | 30.5 | A | 0.0038 | 0.0 | 0 46 54 | O 93%; bends SeO₃ groups |
| 330.7 | 30.2 | A | 42.3 | 1.0 | 1 41 58 | O 90%; bends SeO₃ groups |
| 355.8 | 28.1 | A | 42.1 | 1.0 | 99 0 1 | O 89%; bends SeO₃ groups |
| 358.7 | 27.9 | A | 27.7 | 0.7 | 85 3 13 | O 89%; bends SeO₃ groups |
| 359.4 | 27.8 | A | 0 | 0.0 | 71 0 28 | O 89%; bends SeO₃ groups |
| 361.6 | 27.7 | A | 0.0002 | 0.0 | 89 0 10 | O 90%; bends SeO₃ groups |
| 373.2 | 26.8 | A | 46.6 | 1.2 | 1 1 98 | O 90%; bends SeO₃ groups |
| 378.5 | 26.4 | A | 0.0008 | 0.0 | 9 55 36 | O 89%; bends SeO₃ groups |
| 384.4 | 26.0 | A | 0.250 | 0.0 | 10 76 14 | O 90%; bends SeO₃ groups |
| 385.0 | 26.0 | A | 55.1 | 1.4 | 10 78 12 | O 90%; bends SeO₃ groups |
| 412.0 | 24.3 | A | 0.0033 | 0.0 | 47 41 12 | O 88%; bends SeO₃ groups |
| 421.5 | 23.7 | A | 35.0 | 0.9 | 32 56 12 | O 87%; bends SeO₃ groups |
| 427.9 | 23.4 | A | 134 | 3.3 | 0 96 4 | O 75%, Se 24%; bends SeO₃ groups |
| 440.2 | 22.7 | A | 69.6 | 1.7 | 0 19 81 | O 80%, Se 18%; bends SeO₃ groups |
| 441.3 | 22.7 | A | 0.0030 | 0.0 | 1 30 69 | O 79%, Se 19%; bends SeO₃ groups |
| 448.9 | 22.3 | A | 0.0001 | 0.0 | 61 0 39 | O 80%, Se 19%; bends SeO₃ groups |
| 464.3 | 21.5 | A | 0.0005 | 0.0 | 8 90 2 | O 84%, Se 16%; bends SeO₃ groups |
| 484.7 | 20.6 | A | 108 | 2.7 | 21 69 10 | O 78%; bends SeO₃ groups |
| 670.7 | 14.9 | A | 676 | 16.7 | 81 15 4 | O 82%, Se 18%; stretches Se–O out of phase |
| 686.8 | 14.6 | A | 0.0032 | 0.0 | 12 17 72 | O 83%, Se 17%; stretches Se–O out of phase |
| 699.8 | 14.3 | A | 0.183 | 0.0 | 97 0 2 | O 81%, Se 19%; stretches Se–O out of phase |
| 701.9 | 14.2 | A | 278 | 6.9 | 96 1 3 | O 82%, Se 18%; stretches Se–O out of phase |
| 730.3 | 13.7 | A | 509 | 12.6 | 14 1 86 | O 85%; stretches Se–O |
| 737.9 | 13.6 | A | 0.0092 | 0.0 | 22 12 66 | O 85%; stretches Se–O |
| 746.2 | 13.4 | A | 0.0002 | 0.0 | 26 74 0 | O 81%, Se 19%; stretches Se–O out of phase |
| 759.7 | 13.2 | A | 395 | 9.8 | 66 14 20 | O 82%, Se 18%; stretches Se–O out of phase |
| 760.5 | 13.1 | A | 394 | 9.7 | 24 49 27 | O 82%, Se 18%; stretches Se–O out of phase |
| 761.9 | 13.1 | A | 0.0665 | 0.0 | 91 8 1 | O 81%, Se 19%; stretches Se–O out of phase |
| 772.2 | 12.9 | A | 0.0078 | 0.0 | 0 53 47 | O 84%, Se 16%; stretches Se–O |
| 781.0 | 12.8 | A | 212 | 5.2 | 4 4 93 | O 85%, Se 15%; stretches Se–O |
| 807.7 | 12.4 | A | 28.3 | 0.7 | 47 7 46 | O 86%; stretches Se–O |
| 810.2 | 12.3 | A | 0.0063 | 0.0 | 62 4 33 | O 87%; stretches Se–O |
| 819.3 | 12.2 | A | 176 | 4.4 | 5 10 85 | O 89%; stretches Se–O symmetrically |
| 830.5 | 12.0 | A | 0.0007 | 0.0 | 3 0 97 | O 89%; stretches Se–O symmetrically |
| 843.0 | 11.9 | A | 62.9 | 1.6 | 0 38 62 | O 85%; stretches Se–O |
| 850.6 | 11.8 | A | 0.0002 | 0.0 | 8 0 92 | O 85%; stretches Se–O |

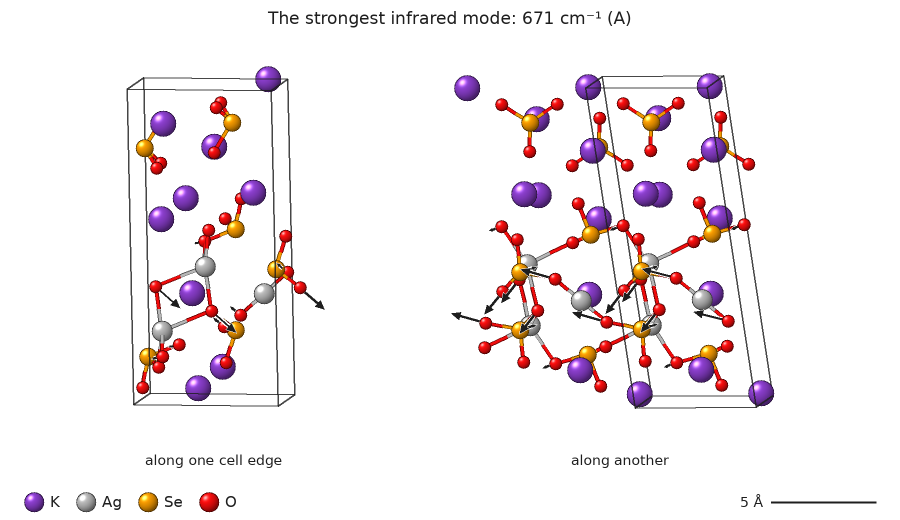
The strongest infrared mode of polymorph F2 of K3AgSe2O6, at 671 cm⁻¹ (A). Its kinetic energy and motion: O 82%, Se 18%; stretches Se–O out of phase. The arrows give the atoms' displacements, much enlarged and seen along two edges of the cell. Those under 15% of the largest are left out.

## The spectrum

A line's oscillator tensor is S(αβ) = 4π(e²/4πε₀) p(α) p(β)/V, with e²/4πε₀ = 14.400 eV Å and V = 624.85 Å³, times 521.47² to put it in cm⁻². With ε∞, from the permittivity's run, in the last row:

| cm⁻¹ | S xx | yy | zz | yz | xz | xy |
| --- | --- | --- | --- | --- | --- | --- |
| 20.3 | 800 | 468 | 1 | -23 | 31 | -612 |
| 33.8 | 10 | 602 | 309 | -431 | 56 | -78 |
| 35.9 | 0 | 0 | 0 | 0 | 0 | 0 |
| 44.0 | 0 | 0 | 1 | 0 | 0 | 0 |
| 44.3 | 94 | 114 | 404 | -215 | 194 | -103 |
| 47.5 | 15 | 1066 | 86 | -302 | 36 | -127 |
| 50.7 | 0 | 0 | 0 | 0 | 0 | 0 |
| 52.2 | 0 | 0 | 0 | 0 | 0 | 0 |
| 60.0 | 389 | 1136 | 29 | -181 | -106 | 665 |
| 65.4 | 714 | 126 | 28 | 59 | -141 | -300 |
| 66.3 | 0 | 0 | 0 | 0 | 0 | 0 |
| 68.5 | 848 | 363 | 1 | 22 | 33 | 555 |
| 69.3 | 0 | 0 | 0 | 0 | 0 | 0 |
| 74.7 | 57 | 150 | 7 | 33 | -20 | -92 |
| 74.8 | 1283 | 3398 | 172 | 764 | -469 | -2088 |
| 79.9 | 118 | 1746 | 76 | -365 | 95 | -454 |
| 84.0 | 1095 | 2026 | 56 | 338 | -248 | -1489 |
| 84.5 | 4 | 8 | 0 | 1 | -1 | -6 |
| 88.3 | 18 | 1136 | 67 | 276 | 35 | 143 |
| 89.6 | 0 | 0 | 0 | 0 | 0 | 0 |
| 91.6 | 0 | 0 | 0 | 0 | 0 | 0 |
| 94.8 | 0 | 0 | 0 | 0 | 0 | 0 |
| 95.6 | 1130 | 329 | 1 | -16 | 30 | -610 |
| 98.1 | 0 | 0 | 0 | 0 | 0 | 0 |
| 99.6 | 435 | 895 | 103 | -304 | 212 | -624 |
| 101.7 | 3436 | 1287 | 56 | 267 | -437 | -2103 |
| 103.8 | 0 | 0 | 1 | -1 | 0 | 0 |
| 105.2 | 514 | 27 | 2518 | -261 | -1138 | 118 |
| 108.2 | 0 | 0 | 0 | 0 | 0 | 0 |
| 111.4 | 15 | 330 | 52 | -130 | -28 | 71 |
| 114.3 | 467 | 72 | 19 | -37 | -95 | 183 |
| 115.0 | 0 | 0 | 0 | 0 | 0 | 0 |
| 115.6 | 0 | 0 | 0 | 0 | 0 | 0 |
| 118.6 | 0 | 0 | 0 | 0 | 0 | 0 |
| 121.2 | 817 | 280 | 314 | -296 | 507 | -478 |
| 122.4 | 19 | 0 | 14 | -2 | 17 | -2 |
| 122.5 | 2521 | 58 | 2349 | -370 | 2434 | -383 |
| 125.9 | 8861 | 539 | 2263 | 1104 | -4478 | -2185 |
| 131.8 | 5 | 0 | 0 | 0 | -1 | -1 |
| 132.3 | 4517 | 221 | 141 | 177 | -799 | -1000 |
| 136.2 | 0 | 0 | 0 | 0 | 0 | 0 |
| 137.6 | 0 | 0 | 0 | 0 | 0 | 0 |
| 138.6 | 255 | 701 | 1152 | -899 | -543 | 423 |
| 143.1 | 0 | 189 | 56 | 103 | -3 | -5 |
| 143.3 | 5 | 9083 | 2629 | 4886 | -110 | -204 |
| 144.2 | 0 | 0 | 0 | 0 | 0 | 0 |
| 147.3 | 179 | 561 | 45 | 159 | -90 | -317 |
| 150.2 | 1500 | 4831 | 5986 | 5378 | -2996 | -2692 |
| 152.2 | 925 | 4599 | 15 | 262 | -118 | -2063 |
| 153.2 | 0 | 0 | 0 | 0 | 0 | 0 |
| 155.8 | 17 | 22 | 67 | -39 | -34 | 20 |
| 155.8 | 12 | 26 | 75 | -44 | -30 | 18 |
| 160.5 | 15506 | 2318 | 5656 | 3621 | 9365 | 5995 |
| 162.9 | 0 | 0 | 0 | 0 | 0 | 0 |
| 171.3 | 0 | 0 | 0 | 0 | 0 | 0 |
| 171.6 | 1170 | 63 | 0 | 2 | -9 | -271 |
| 179.0 | 4545 | 1747 | 5904 | -3212 | -5180 | 2818 |
| 179.2 | 310 | 119 | 396 | -217 | -350 | 192 |
| 188.8 | 1 | 1 | 0 | 0 | 0 | 1 |
| 192.0 | 5980 | 5791 | 1186 | -2621 | -2663 | 5885 |
| 203.4 | 0 | 0 | 0 | 0 | 0 | 0 |
| 203.8 | 1121 | 1241 | 2886 | -1893 | 1799 | -1180 |
| 212.1 | 98 | 803 | 20911 | -4098 | 1429 | -280 |
| 213.4 | 0 | 0 | 18 | -3 | 1 | 0 |
| 225.6 | 1711 | 4 | 513 | 43 | -937 | -79 |
| 226.8 | 0 | 0 | 1 | 0 | 0 | 0 |
| 230.0 | 386 | 4 | 3490 | -120 | -1160 | 40 |
| 245.7 | 0 | 0 | 0 | 0 | 0 | 0 |
| 275.3 | 10720 | 174 | 2121 | -608 | 4769 | -1367 |
| 328.3 | 0 | 0 | 0 | 0 | 0 | 0 |
| 330.7 | 106 | 4172 | 5983 | -4996 | -795 | 664 |
| 355.8 | 10149 | 10 | 54 | 23 | -740 | -318 |
| 358.7 | 5684 | 174 | 856 | 385 | 2205 | 993 |
| 359.4 | 0 | 0 | 0 | 0 | 0 | 0 |
| 361.6 | 0 | 0 | 0 | 0 | 0 | 0 |
| 373.2 | 119 | 111 | 11064 | 1109 | 1149 | 115 |
| 378.5 | 0 | 0 | 0 | 0 | 0 | 0 |
| 384.4 | 6 | 46 | 8 | 20 | 7 | 17 |
| 385.0 | 1302 | 10399 | 1641 | 4131 | 1462 | 3680 |
| 412.0 | 0 | 0 | 0 | 0 | 0 | 0 |
| 421.5 | 2694 | 4785 | 999 | 2187 | 1641 | 3590 |
| 427.9 | 47 | 31157 | 1179 | -6062 | -235 | 1208 |
| 440.2 | 5 | 3147 | 13720 | -6571 | -251 | 120 |
| 441.3 | 0 | 0 | 0 | 0 | 0 | 0 |
| 448.9 | 0 | 0 | 0 | 0 | 0 | 0 |
| 464.3 | 0 | 0 | 0 | 0 | 0 | 0 |
| 484.7 | 5420 | 18145 | 2720 | 7025 | -3840 | -9917 |
| 670.7 | 132900 | 24106 | 6901 | -12898 | -30285 | 56601 |
| 686.8 | 0 | 0 | 1 | 0 | 0 | 0 |
| 699.8 | 43 | 0 | 1 | 0 | -7 | -2 |
| 701.9 | 64774 | 892 | 1751 | 1250 | -10651 | -7601 |
| 730.3 | 16677 | 1197 | 105552 | -11239 | 41956 | -4467 |
| 737.9 | 0 | 0 | 1 | 1 | 1 | 0 |
| 746.2 | 0 | 0 | 0 | 0 | 0 | 0 |
| 759.7 | 63050 | 13398 | 19327 | 16092 | -34908 | -29065 |
| 760.5 | 22700 | 47031 | 25636 | 34723 | 24123 | 32674 |
| 761.9 | 15 | 1 | 0 | 0 | 1 | 4 |
| 772.2 | 0 | 1 | 1 | 1 | 0 | 0 |
| 781.0 | 1882 | 1873 | 47598 | 9443 | 9464 | 1878 |
| 807.7 | 3237 | 458 | 3156 | -1203 | 3196 | -1218 |
| 810.2 | 1 | 0 | 1 | 0 | 1 | 0 |
| 819.3 | 2091 | 4148 | 36512 | -12306 | 8738 | -2945 |
| 830.5 | 0 | 0 | 0 | 0 | 0 | 0 |
| 843.0 | 2 | 5822 | 9415 | 7404 | -132 | -104 |
| 850.6 | 0 | 0 | 0 | 0 | 0 | 0 |
| ε∞ | 3.056 | 2.855 | 2.957 | 0.031 | 0.034 | 0.058 |

Each line is a damped oscillator, which adds S/(ω₀² − ω² − iγω) to ε∞. A harmonic calculation gives no γ, so for drawing and tabulating the curves it is set to 3 cm⁻¹ plus 2% of ω₀, which is a setting and not a result. The peaks' heights rest on that, and their areas don't. With the complex index N = √ε, the reflectivity at normal incidence is |(N − 1)/(N + 1)|² and the absorption coefficient is 4πω Im N, with ω in cm⁻¹. Where a line is strong enough for its longitudinal frequency to lie well above it compared with the damping, the real part of the permittivity along its polarisation is negative over much of the range between the two, so light of that polarisation is strongly reflected there (a reststrahlen band), with a peak reflectivity that depends on the assumed damping. The permittivity has off-diagonal entries, which mix the polarisations, so these curves from its diagonal are approximate.

| cm⁻¹ | ε xx (real, imaginary) | ε yy (real, imaginary) | ε zz (real, imaginary) | Reflectivity along x, y, z (%) | Mean absorption (cm⁻¹) |
| --- | --- | --- | --- | --- | --- |
| 10 | 10.29, 0.30 | 9.51, 0.21 | 6.42, 0.02 | 27.6 26.0 18.8 | 3.60 |
| 20 | 9.58, 11.54 | 9.47, 6.88 | 6.62, 0.09 | 39.1 32.3 19.4 | 228 |
| 30 | 6.56, 0.42 | 9.32, 1.30 | 7.46, 0.55 | 19.3 25.9 21.6 | 49.6 |
| 40 | 7.92, 0.30 | 7.99, 1.06 | 6.51, 0.66 | 22.7 23.1 19.2 | 61.9 |
| 50 | 8.52, 0.39 | 5.33, 2.70 | 5.10, 0.50 | 24.0 18.9 15.1 | 156 |
| 60 | 9.92, 2.32 | 7.91, 5.24 | 5.97, 0.26 | 27.6 28.0 17.6 | 328 |
| 70 | 7.51, 3.39 | 10.16, 3.58 | 6.45, 0.24 | 24.4 29.1 18.9 | 353 |
| 80 | 7.61, 2.13 | 4.24, 8.18 | 6.52, 0.48 | 23.0 32.6 19.2 | 688 |
| 90 | 8.51, 1.53 | 0.95, 3.38 | 7.06, 0.41 | 24.4 20.3 20.6 | 554 |
| 100 | 10.03, 6.82 | 3.70, 4.24 | 8.72, 1.40 | 32.7 21.1 24.8 | 939 |
| 110 | 7.26, 1.99 | 3.68, 1.20 | 5.84, 1.56 | 22.1 11.2 18.2 | 459 |
| 120 | 13.19, 6.30 | 5.36, 1.13 | 9.33, 3.36 | 35.4 16.4 27.5 | 819 |
| 130 | 1.54, 8.61 | 6.76, 1.45 | 4.88, 2.19 | 36.5 20.4 16.8 | 1448 |
| 140 | 2.33, 2.26 | 11.20, 6.68 | 7.68, 3.62 | 12.0 33.7 25.1 | 1333 |
| 150 | 6.74, 4.25 | 2.12, 11.16 | 5.36, 7.98 | 24.6 40.8 32.0 | 2758 |
| 160 | 4.97, 15.98 | -1.22, 3.93 | 3.80, 6.61 | 45.8 36.0 28.7 | 3647 |
| 170 | 0.15, 3.16 | 0.74, 1.02 | 3.80, 1.58 | 23.6 6.1 12.5 | 1519 |
| 180 | 0.15, 4.78 | 1.64, 2.09 | 2.51, 5.45 | 29.6 11.0 25.8 | 2681 |
| 190 | 2.39, 4.10 | 3.22, 3.66 | 4.21, 1.76 | 20.7 18.7 14.1 | 1922 |
| 200 | 0.26, 1.38 | 0.63, 1.28 | 6.67, 2.47 | 13.7 8.9 21.4 | 1557 |
| 210 | 1.15, 0.64 | 1.08, 0.86 | 7.74, 11.03 | 2.1 3.5 37.9 | 2084 |
| 220 | 2.31, 0.60 | 1.40, 0.27 | -2.07, 2.89 | 5.0 1.0 45.1 | 1833 |
| 230 | 1.87, 0.82 | 1.91, 0.14 | -0.13, 2.77 | 4.2 2.6 24.3 | 1492 |
| 240 | 2.53, 0.26 | 2.23, 0.09 | 0.50, 0.59 | 5.3 3.9 5.3 | 485 |
| 250 | 3.14, 0.24 | 2.47, 0.08 | 1.51, 0.29 | 7.8 5.0 1.4 | 220 |
| 260 | 3.85, 0.42 | 2.68, 0.07 | 2.15, 0.24 | 10.7 5.8 3.7 | 227 |
| 270 | 5.13, 1.90 | 2.86, 0.09 | 2.75, 0.49 | 16.8 6.6 6.5 | 664 |
| 280 | 0.80, 2.10 | 2.94, 0.09 | 2.16, 0.51 | 13.6 7.0 4.2 | 1231 |
| 290 | 2.03, 0.42 | 3.11, 0.07 | 2.63, 0.18 | 3.5 7.7 5.7 | 269 |
| 300 | 2.66, 0.21 | 3.29, 0.08 | 2.98, 0.15 | 5.8 8.4 7.1 | 162 |
| 310 | 3.05, 0.16 | 3.50, 0.12 | 3.32, 0.18 | 7.4 9.2 8.5 | 166 |
| 320 | 3.40, 0.16 | 3.83, 0.28 | 3.81, 0.40 | 8.8 10.5 10.5 | 295 |
| 330 | 3.76, 0.25 | 3.66, 1.36 | 3.57, 1.94 | 10.3 11.5 12.9 | 1258 |
| 340 | 4.29, 0.43 | 3.10, 0.37 | 2.77, 0.53 | 12.3 7.8 6.6 | 526 |
| 350 | 5.28, 1.68 | 3.54, 0.21 | 3.42, 0.37 | 16.9 9.4 9.0 | 758 |
| 360 | 1.56, 3.18 | 3.88, 0.27 | 3.87, 0.73 | 17.4 10.7 11.1 | 1884 |
| 370 | 1.99, 0.68 | 4.37, 0.44 | 4.34, 2.24 | 4.0 12.6 15.6 | 1339 |
| 380 | 2.66, 0.43 | 5.04, 1.54 | 1.97, 1.35 | 6.1 16.0 6.9 | 1477 |
| 390 | 2.71, 0.32 | 2.83, 1.55 | 2.30, 0.55 | 6.1 9.7 4.8 | 1184 |
| 400 | 3.03, 0.17 | 3.77, 0.66 | 2.83, 0.27 | 7.3 10.6 6.6 | 496 |
| 410 | 3.31, 0.20 | 4.89, 0.96 | 3.25, 0.27 | 8.5 14.8 8.3 | 597 |
| 420 | 3.38, 0.60 | 6.16, 3.29 | 3.65, 0.56 | 9.1 21.8 10.1 | 1675 |
| 430 | 3.11, 0.25 | 0.66, 6.09 | 3.87, 1.01 | 7.7 31.9 11.5 | 3565 |
| 440 | 3.33, 0.12 | 0.35, 1.95 | 2.90, 2.76 | 8.5 16.0 14.8 | 3097 |
| 450 | 3.50, 0.10 | 1.24, 0.73 | 1.84, 0.77 | 9.2 2.6 3.9 | 1170 |
| 460 | 3.67, 0.12 | 2.07, 0.48 | 2.40, 0.29 | 9.9 3.8 4.8 | 558 |
| 470 | 3.87, 0.20 | 2.81, 0.64 | 2.76, 0.21 | 10.7 7.0 6.2 | 600 |
| 480 | 4.06, 0.63 | 3.38, 2.05 | 2.99, 0.39 | 11.7 12.8 7.4 | 1613 |
| 490 | 3.29, 0.57 | 0.69, 1.81 | 2.70, 0.33 | 8.8 12.3 6.1 | 2145 |
| 500 | 3.51, 0.19 | 1.24, 0.50 | 2.87, 0.13 | 9.3 1.5 6.7 | 645 |
| 510 | 3.70, 0.12 | 1.70, 0.23 | 3.02, 0.08 | 10.0 1.9 7.3 | 305 |
| 520 | 3.84, 0.10 | 1.97, 0.14 | 3.13, 0.07 | 10.5 2.9 7.7 | 206 |
| 530 | 3.97, 0.09 | 2.16, 0.10 | 3.22, 0.06 | 11.0 3.7 8.1 | 166 |
| 540 | 4.10, 0.10 | 2.31, 0.08 | 3.31, 0.06 | 11.5 4.3 8.4 | 150 |
| 550 | 4.23, 0.10 | 2.42, 0.07 | 3.39, 0.06 | 12.0 4.8 8.8 | 145 |
| 560 | 4.37, 0.11 | 2.52, 0.06 | 3.47, 0.06 | 12.5 5.2 9.1 | 147 |
| 570 | 4.53, 0.13 | 2.62, 0.06 | 3.55, 0.06 | 13.0 5.6 9.4 | 156 |
| 580 | 4.70, 0.15 | 2.70, 0.06 | 3.63, 0.07 | 13.6 5.9 9.7 | 172 |
| 590 | 4.91, 0.19 | 2.79, 0.06 | 3.72, 0.07 | 14.3 6.3 10.0 | 195 |
| 600 | 5.16, 0.23 | 2.87, 0.07 | 3.81, 0.08 | 15.1 6.7 10.4 | 229 |
| 610 | 5.48, 0.30 | 2.97, 0.08 | 3.91, 0.09 | 16.2 7.1 10.8 | 280 |
| 620 | 5.89, 0.41 | 3.07, 0.09 | 4.03, 0.11 | 17.4 7.5 11.2 | 358 |
| 630 | 6.46, 0.60 | 3.21, 0.13 | 4.17, 0.13 | 19.1 8.0 11.8 | 486 |
| 640 | 7.29, 0.96 | 3.38, 0.19 | 4.35, 0.17 | 21.4 8.8 12.4 | 724 |
| 650 | 8.63, 1.86 | 3.65, 0.35 | 4.56, 0.24 | 24.9 9.9 13.2 | 1255 |
| 660 | 10.59, 4.80 | 4.02, 0.87 | 4.85, 0.43 | 30.9 11.8 14.2 | 2859 |
| 670 | 6.06, 12.46 | 3.19, 2.24 | 4.84, 0.88 | 40.4 13.1 14.5 | 7769 |
| 680 | -0.24, 6.08 | 2.02, 1.03 | 4.81, 0.62 | 34.9 5.5 14.2 | 6468 |
| 690 | 2.31, 3.85 | 2.42, 0.45 | 5.34, 0.63 | 19.7 5.1 15.9 | 3826 |
| 700 | 2.28, 6.30 | 2.74, 0.35 | 5.98, 0.96 | 29.0 6.3 18.0 | 5241 |
| 710 | -0.52, 3.75 | 2.96, 0.30 | 6.89, 1.59 | 30.4 7.2 20.9 | 5514 |
| 720 | 0.99, 2.17 | 3.26, 0.34 | 8.21, 3.79 | 13.1 8.4 26.2 | 4745 |
| 730 | 1.68, 2.52 | 3.57, 0.52 | 4.76, 8.64 | 13.5 9.7 33.5 | 7812 |
| 740 | 2.22, 2.10 | 4.02, 0.83 | 0.95, 4.47 | 11.0 11.7 25.3 | 6811 |
| 750 | 3.54, 3.39 | 4.62, 1.99 | 2.64, 3.16 | 17.9 15.7 16.4 | 6718 |
| 760 | 0.78, 6.55 | 2.65, 4.42 | 2.27, 4.53 | 32.8 21.8 22.6 | 12754 |
| 770 | -1.86, 3.06 | 0.42, 2.13 | 1.62, 3.36 | 42.3 16.5 18.3 | 11659 |
| 780 | -0.91, 1.38 | 0.93, 0.94 | 1.18, 4.23 | 36.9 4.5 23.5 | 9276 |
| 790 | -0.16, 0.78 | 1.35, 0.50 | -0.03, 2.43 | 22.9 1.6 22.1 | 6666 |
| 800 | 0.40, 0.59 | 1.70, 0.35 | 0.96, 1.54 | 6.8 2.1 8.9 | 3965 |
| 810 | 0.65, 0.57 | 1.93, 0.36 | 1.67, 1.95 | 3.4 3.0 10.2 | 3822 |
| 820 | 0.80, 0.43 | 1.95, 0.44 | 0.76, 2.78 | 1.6 3.3 18.0 | 4885 |
| 830 | 0.99, 0.27 | 2.00, 0.34 | 0.17, 1.51 | 0.4 3.2 15.6 | 3722 |
| 840 | 1.20, 0.18 | 2.04, 0.44 | 0.55, 1.12 | 0.4 3.6 8.5 | 2901 |
| 850 | 1.37, 0.14 | 1.88, 0.31 | 0.54, 0.73 | 0.7 2.7 5.7 | 2143 |
| 860 | 1.51, 0.11 | 1.97, 0.15 | 0.84, 0.38 | 1.1 2.9 1.2 | 1089 |
| 870 | 1.62, 0.09 | 2.07, 0.09 | 1.12, 0.25 | 1.5 3.2 0.4 | 666 |
| 880 | 1.72, 0.08 | 2.14, 0.06 | 1.33, 0.18 | 1.8 3.5 0.6 | 472 |
| 890 | 1.81, 0.07 | 2.20, 0.05 | 1.48, 0.14 | 2.2 3.8 1.0 | 363 |
| 900 | 1.88, 0.06 | 2.25, 0.04 | 1.61, 0.11 | 2.5 4.0 1.5 | 294 |
| 910 | 1.95, 0.05 | 2.29, 0.03 | 1.72, 0.09 | 2.7 4.2 1.8 | 245 |
| 920 | 2.01, 0.05 | 2.32, 0.03 | 1.81, 0.08 | 3.0 4.3 2.2 | 209 |
| 930 | 2.06, 0.04 | 2.35, 0.02 | 1.88, 0.07 | 3.2 4.4 2.5 | 182 |
| 940 | 2.11, 0.04 | 2.37, 0.02 | 1.95, 0.06 | 3.4 4.5 2.8 | 160 |
| 950 | 2.15, 0.04 | 2.40, 0.02 | 2.01, 0.05 | 3.6 4.6 3.0 | 143 |
| 960 | 2.19, 0.03 | 2.42, 0.02 | 2.06, 0.04 | 3.8 4.7 3.2 | 128 |
| 970 | 2.23, 0.03 | 2.44, 0.02 | 2.11, 0.04 | 3.9 4.8 3.4 | 116 |
| 980 | 2.26, 0.03 | 2.46, 0.01 | 2.15, 0.04 | 4.1 4.9 3.6 | 106 |
| 990 | 2.29, 0.03 | 2.47, 0.01 | 2.19, 0.03 | 4.2 4.9 3.7 | 97.1 |

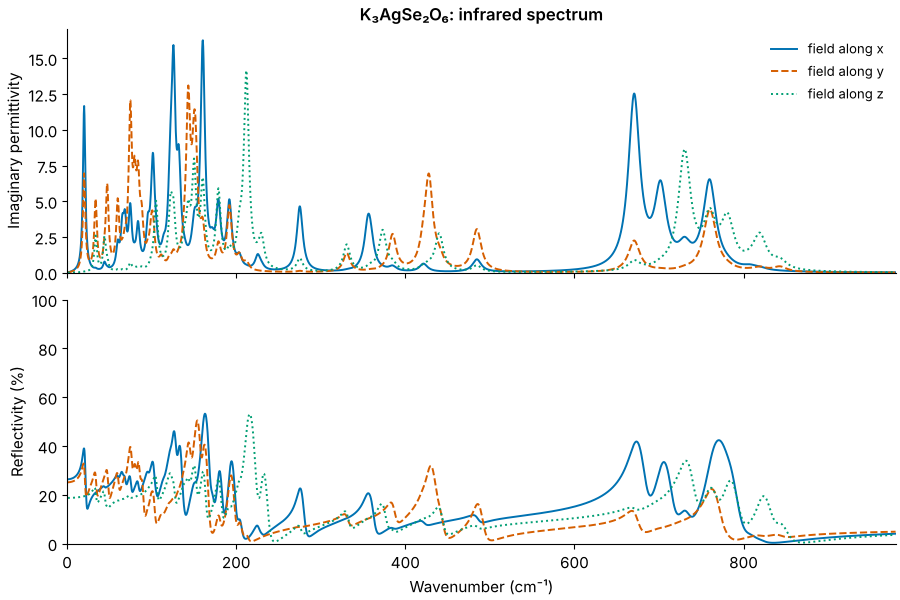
The imaginary permittivity (top) and the reflectivity at normal incidence (bottom) of polymorph F2 of K3AgSe2O6, for light polarised along each Cartesian axis. Each line has an assumed width of 3 cm⁻¹ plus 2% of its frequency.

Without damping, the widest bands of negative permittivity are 760–780 cm⁻¹ along x; 761–775 cm⁻¹ along y; 781–795 cm⁻¹ along z.

## Error bars

The whole strength is 4050 ± 363 km/mol per formula unit. Worked out again, it changes by 362.3 with the Born charges raised by the program's estimate of their error. With the field's response in HSE06 instead it is 4008 km/mol per formula unit, which the error bar leaves out.

The error bars are numerical, and rounded up. They leave out the functional's own error, which is usually the larger, and all effects of temperature.

## Limits

Widths are assumed. Overtones, combinations, free carriers and the shifts that a powder's grains cause are left out.
